# Thermal conductivity of the lattice: Np4P3Cl7, polymorph S3

The DFT runs are in VASP (r²SCAN+rVV10).

The nominal charges in Np4P3Cl7 are Np +4, P -3 and Cl -1.

In the test of the potential in S3, DFT's energies don't match its forces, so a run probably ended in another electronic state, or hadn't settled. The force ratios there, and the bars that use them, are rough.

The potential here is PET-OMat (pet-omat-s v1.0.0), an open one that learned PBE and covers these elements. It has no spin–orbit coupling, and no bar covers that. Np is given a mass of 237.05, and the heat and damage of radioactive decay are left out.

Phonons carry heat in two ways. Each mode travels as a particle until it is scattered, which gives κ = Σ c·v·v·τ/V from its heat capacity c, group velocity v and lifetime τ. Where branches lie closer together than their widths, heat also passes between them like a wave. That second part, the coherence, comes from the terms of the Green–Kubo formula that join two different branches at one wave vector, each weighted by a Lorentzian of their difference in frequency with the sum of their widths. It is negligible in simple crystals, but its share grows with temperature, and it can dominate in large or soft cells. Both need the modes' widths, and so the cubic part of the energy.

## Polymorph S3

The structure (14 atoms in the primitive cell) is at rest in the potential, and its harmonic constants come from a supercell of 196 atoms.

### How anharmonic it is

Six supercells were drawn at each temperature from the harmonic phonons' own distribution of displacements, with zero-point motion and without modes under 0.3 THz. The measure is the rms of the force that the harmonic constants miss, over the rms of the whole force. Perturbation theory is taken here to be rough where that passes 0.4.

| T (K) | All atoms | P | Cl | Np |
| --- | --- | --- | --- | --- |
| 100 | 0.183 | 0.166 | 0.186 | 0.197 |
| 300 | 0.310 | 0.240 | 0.337 | 0.339 |
| 600 | 0.400 | 0.320 | 0.432 | 0.423 |

### Third-order force constants

Each atom of the primitive cell was moved by ±0.03 Å along each axis, together with each atom within 6.39 Å of it, in a supercell of 98 atoms. That took 20,016 supercells. From the force F on a third atom, Φ = −[F(+,+) − F(+,−) − F(−,+) + F(−,−)]/(4h²), where h is the step. The constants were kept for the 12,350 ordered sets of three atoms, the first in the primitive cell, that all lie within that range of one another. They should not depend on the order of the three, and averaging over the orders changed them by 1.27%. They should also sum to zero over any one atom, since moving the whole crystal costs nothing. The cut-off breaks that rule slightly, and restoring it changed them by 1.26%.

### Widths

A mode decays into two others, or merges with one, at a rate given by the golden rule, and its width is that rate over 2π. The sum runs over a mesh of 540 wave vectors, of which 272 are distinct, with tetrahedra for the conservation of energy. Natural isotopes add a width that doesn't depend on temperature. Widths here are full widths in THz, and a lifetime is τ = 1/(2π × width). These are the optical modes at Γ. The rule fails for a mode that is wider than its frequency, and overstates the isotopes' width in a flat branch. No separate long-range electric term is added to the phonons, so the splitting of longitudinal from transverse optical modes is missing at Γ and rough near it.

| Mode | THz | Width at 100 K | 300 K | 600 K | From isotopes | Lifetime at 300 K (ps) |
| --- | --- | --- | --- | --- | --- | --- |
| 4 | 0.85 | 0.0285 | 0.0926 | 0.1868 | 0.0000 | 1.72 |
| 5 | 1.27 | 0.0086 | 0.0335 | 0.0690 | 0.0000 | 4.75 |
| 6 | 1.31 | 0.0061 | 0.0226 | 0.0462 | 0.0000 | 7.05 |
| 7 | 1.55 | 0.0521 | 0.1675 | 0.3374 | 0.0001 | 0.950 |
| 8 | 1.89 | 0.0048 | 0.0179 | 0.0366 | 0.0000 | 8.90 |
| 9 | 2.03 | 0.0077 | 0.0292 | 0.0599 | 0.0001 | 5.44 |
| 10 | 2.12 | 0.0296 | 0.0941 | 0.1895 | 0.0004 | 1.68 |
| 11 | 2.36 | 0.0207 | 0.0678 | 0.1370 | 0.0038 | 2.22 |
| 12 | 2.40 | 0.0225 | 0.0725 | 0.1461 | 0.0051 | 2.05 |
| 13 | 2.59 | 0.0602 | 0.1824 | 0.3654 | 0.0001 | 0.872 |
| 14 | 2.75 | 0.0349 | 0.1075 | 0.2156 | 0.0139 | 1.31 |
| 15 | 2.96 | 0.0187 | 0.0695 | 0.1422 | 0.0085 | 2.04 |
| 16 | 3.13 | 0.1034 | 0.3415 | 0.6904 | 0.0074 | 0.456 |
| 17 | 4.04 | 0.1053 | 0.3347 | 0.6740 | 0.0198 | 0.449 |
| 18 | 4.08 | 0.0423 | 0.1403 | 0.2836 | 0.0177 | 1.01 |
| 19 | 4.41 | 0.0493 | 0.1643 | 0.3324 | 0.0025 | 0.954 |
| 20 | 4.55 | 0.0492 | 0.1547 | 0.3111 | 0.0730 | 0.699 |
| 21 | 4.68 | 0.0440 | 0.1429 | 0.2883 | 0.0159 | 1.00 |
| 22 | 4.89 | 0.1222 | 0.4081 | 0.8257 | 0.0047 | 0.386 |
| 23 | 4.94 | 0.0372 | 0.1234 | 0.2496 | 0.0546 | 0.894 |
| 24 | 5.02 | 0.0590 | 0.1891 | 0.3813 | 0.0287 | 0.731 |
| 25 | 5.32 | 0.0111 | 0.0338 | 0.0678 | 0.0320 | 2.42 |
| 26 | 5.33 | 0.1039 | 0.2991 | 0.5961 | 0.0139 | 0.508 |
| 27 | 5.41 | 0.0442 | 0.1301 | 0.2600 | 0.1012 | 0.688 |
| 28 | 5.48 | 0.1032 | 0.2972 | 0.5922 | 0.0170 | 0.507 |
| 29 | 5.94 | 0.0687 | 0.1903 | 0.3776 | 0.0299 | 0.723 |
| 30 | 6.18 | 0.0948 | 0.2588 | 0.5128 | 0.0000 | 0.615 |
| 31 | 6.20 | 0.0390 | 0.1152 | 0.2302 | 0.0000 | 1.38 |
| 32 | 6.37 | 0.0544 | 0.1535 | 0.3065 | 0.0296 | 0.869 |
| 33 | 6.45 | 0.0528 | 0.1620 | 0.3255 | 0.0001 | 0.982 |
| 34 | 6.55 | 0.0246 | 0.0730 | 0.1462 | 0.0050 | 2.04 |
| 35 | 6.65 | 0.0492 | 0.1336 | 0.2646 | 0.0426 | 0.903 |
| 36 | 6.85 | 0.1514 | 0.3938 | 0.7759 | 0.0681 | 0.345 |
| 37 | 6.94 | 0.0697 | 0.1835 | 0.3623 | 0.0213 | 0.777 |
| 38 | 7.06 | 0.0628 | 0.1750 | 0.3488 | 0.0108 | 0.857 |
| 39 | 7.21 | 0.1816 | 0.4741 | 0.9350 | 0.0000 | 0.336 |
| 40 | 7.41 | 0.0818 | 0.2160 | 0.4263 | 0.0066 | 0.715 |
| 41 | 12.04 | 0.0316 | 0.0904 | 0.1809 | 0.0000 | 1.76 |
| 42 | 13.36 | 0.1787 | 0.3547 | 0.6696 | 0.0000 | 0.449 |

Over the whole mesh at 300 K, with the branches numbered by frequency and the means weighted by heat capacity:

| Branch | Mean THz | Heat capacity (kJ/(m³ K)) | Mean speed (km/s) | Mean width (THz) | Particle conductivity (mW/(m K)) |
| --- | --- | --- | --- | --- | --- |
| 1 | 0.80 | 35.7 | 0.745 | 0.0474 | 129.3 |
| 2 | 1.03 | 35.8 | 0.949 | 0.0428 | 111.9 |
| 3 | 1.15 | 35.8 | 0.918 | 0.0396 | 173.8 |
| 4 | 1.38 | 35.8 | 0.838 | 0.0417 | 136.0 |
| 5 | 1.58 | 35.8 | 0.580 | 0.0425 | 22.6 |
| 6 | 1.73 | 35.8 | 0.673 | 0.0450 | 48.6 |
| 7 | 1.89 | 35.7 | 0.560 | 0.0697 | 18.2 |
| 8 | 2.11 | 35.6 | 0.324 | 0.0520 | 7.7 |
| 9 | 2.23 | 35.6 | 0.298 | 0.0590 | 4.0 |
| 10 | 2.32 | 35.6 | 0.343 | 0.0892 | 4.4 |
| 11 | 2.45 | 35.5 | 0.213 | 0.0679 | 2.1 |
| 12 | 2.54 | 35.5 | 0.285 | 0.0781 | 3.3 |
| 13 | 2.65 | 35.5 | 0.343 | 0.0922 | 5.9 |
| 14 | 2.77 | 35.4 | 0.258 | 0.1419 | 4.3 |
| 15 | 2.97 | 35.3 | 0.173 | 0.2405 | 0.6 |
| 16 | 3.32 | 35.2 | 0.421 | 0.2110 | 2.6 |
| 17 | 3.92 | 34.8 | 0.185 | 0.2703 | 0.3 |
| 18 | 4.37 | 34.6 | 0.349 | 0.1936 | 1.8 |
| 19 | 4.50 | 34.5 | 0.172 | 0.2380 | 0.5 |
| 20 | 4.66 | 34.4 | 0.222 | 0.1652 | 0.8 |
| 21 | 4.81 | 34.3 | 0.224 | 0.2246 | 0.8 |
| 22 | 4.93 | 34.2 | 0.146 | 0.2294 | 0.4 |
| 23 | 5.00 | 34.1 | 0.096 | 0.2183 | 0.1 |
| 24 | 5.08 | 34.1 | 0.145 | 0.2057 | 0.3 |
| 25 | 5.26 | 33.9 | 0.194 | 0.1960 | 0.4 |
| 26 | 5.40 | 33.8 | 0.105 | 0.3107 | 0.1 |
| 27 | 5.50 | 33.8 | 0.145 | 0.1719 | 0.3 |
| 28 | 5.68 | 33.6 | 0.277 | 0.2145 | 0.7 |
| 29 | 5.92 | 33.4 | 0.162 | 0.2881 | 0.2 |
| 30 | 6.08 | 33.3 | 0.134 | 0.3076 | 0.1 |
| 31 | 6.27 | 33.1 | 0.173 | 0.1566 | 0.6 |
| 32 | 6.39 | 33.0 | 0.187 | 0.2236 | 0.6 |
| 33 | 6.47 | 32.9 | 0.215 | 0.2019 | 0.8 |
| 34 | 6.57 | 32.8 | 0.251 | 0.1454 | 1.0 |
| 35 | 6.71 | 32.7 | 0.223 | 0.2322 | 0.8 |
| 36 | 6.83 | 32.6 | 0.183 | 0.2096 | 0.5 |
| 37 | 6.92 | 32.5 | 0.306 | 0.1852 | 1.3 |
| 38 | 7.03 | 32.4 | 0.297 | 0.2042 | 1.2 |
| 39 | 7.25 | 32.2 | 0.238 | 0.2501 | 0.5 |
| 40 | 7.66 | 31.8 | 0.514 | 0.2163 | 3.4 |
| 41 | 12.02 | 26.7 | 0.029 | 0.0976 | 0.0 |
| 42 | 13.37 | 24.9 | 0.022 | 0.1825 | 0.0 |

The heat capacity comes to 1.42 MJ/(m³ K), and the last column to 0.693 W/(m K). The mean mode moves at 0.32 km/s and has a width of 0.16 THz, against a mean spacing between branches of 13.39/42 = 0.32 THz. Weighted by the particle conductivity, the median speed is 1.64 km/s, the median lifetime 11 ps and the median mean free path 19 nm.

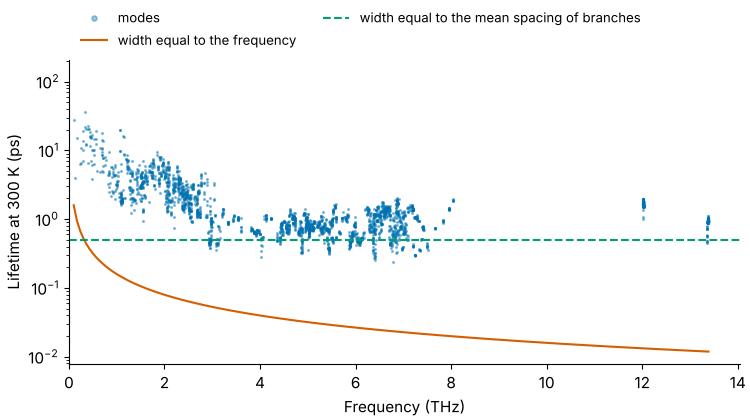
The lifetimes at 300 K of 2,500 modes of S3, picked at random from the mesh's distinct wave vectors. Modes below the dashed line overlap their neighbours, as do some above it where branches crowd. Below the solid line a mode would hardly oscillate, and none of those drawn lies there.

### The conductivity

Conductivities are in W/(m K). x, y and z are the Cartesian axes in which the conventional cell's unit vectors are a = (0.000, 1.000, 0.025), b = (1.000, 0.000, −0.002), c = (0.003, −0.445, −0.895).

| T (K) | xx | yy | zz | yz | xz | xy | Mean as particles | Mean between branches | Mean in total | Width ÷ frequency, capped at 100%, mean by heat capacity |
| --- | --- | --- | --- | --- | --- | --- | --- | --- | --- | --- |
| 50 | 13.277 | 2.800 | 0.159 | 0.004 | −0.030 | −0.002 | 5.401 | 0.011 | 5.412 | 0.5% |
| 100 | 5.706 | 1.124 | 0.086 | 0.002 | −0.014 | −0.003 | 2.273 | 0.032 | 2.305 | 1.1% |
| 150 | 3.654 | 0.724 | 0.070 | 0.003 | −0.010 | −0.002 | 1.436 | 0.047 | 1.483 | 1.7% |
| 200 | 2.718 | 0.552 | 0.064 | 0.004 | −0.007 | −0.002 | 1.055 | 0.056 | 1.111 | 2.3% |
| 300 | 1.828 | 0.397 | 0.061 | 0.006 | −0.005 | −0.001 | 0.693 | 0.069 | 0.762 | 3.4% |
| 400 | 1.395 | 0.326 | 0.062 | 0.007 | −0.004 | −0.001 | 0.517 | 0.077 | 0.594 | 4.5% |
| 500 | 1.138 | 0.285 | 0.065 | 0.008 | −0.003 | −0.001 | 0.413 | 0.083 | 0.496 | 5.6% |
| 600 | 0.967 | 0.260 | 0.068 | 0.009 | −0.002 | −0.001 | 0.344 | 0.088 | 0.432 | 6.8% |
| 750 | 0.797 | 0.235 | 0.073 | 0.010 | −0.002 | −0.001 | 0.275 | 0.094 | 0.369 | 8.4% |
| 900 | 0.684 | 0.220 | 0.079 | 0.011 | −0.002 | −0.001 | 0.229 | 0.099 | 0.328 | 10.1% |

At 300 K the principal values are 0.0607, 0.397 and 1.83, and the terms between branches give 9% of the mean. From 300 to 600 K the mean goes as T to the power −0.82, where particles with a classical heat capacity would give −1. The value at 50 K hangs on few modes, and is the least sure.

With the heat capacity C, the mean conductivity gives the diffusivity κ/C, which sets how fast a change of temperature spreads, and the effusivity √(κC), which sets how much heat a surface takes up.

| T (K) | κ (W/(m K)) | C (MJ/(m³ K)) | Diffusivity (mm²/s) | Effusivity (W √s/(m² K)) |
| --- | --- | --- | --- | --- |
| 100 | 2.31 | 1.01 | 2.29 | 1520 |
| 300 | 0.762 | 1.42 | 0.535 | 1040 |
| 600 | 0.432 | 1.49 | 0.290 | 800 |

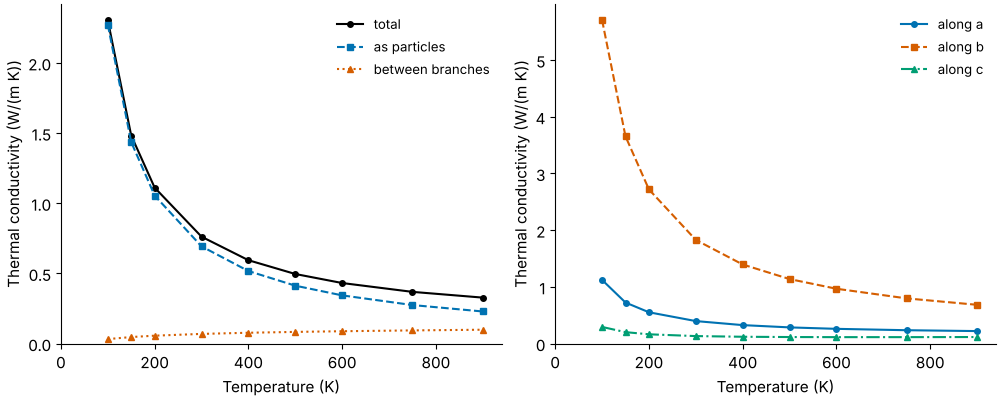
The lattice's thermal conductivity of S3 (on a mesh, with Lorentzian lines), as the mean over directions with its two parts (left), and in total along the conventional cell's axes (right).

### Which phonons carry it

| Frequency (THz) | Particle conductivity at 300 K (mW/(m K)) |
| --- | --- |
| 0.00 to 0.67 | 239.7 |
| 0.67 to 1.34 | 301.7 |
| 1.34 to 2.01 | 98.7 |
| 2.01 to 2.68 | 24.4 |
| 2.68 to 3.35 | 9.7 |
| 3.35 to 4.02 | 1.3 |
| 4.02 to 4.69 | 2.8 |
| 4.69 to 5.36 | 2.4 |
| 5.36 to 6.02 | 1.3 |
| 6.02 to 6.69 | 3.2 |
| 6.69 to 7.36 | 4.1 |
| 7.36 to 8.03 | 3.4 |
| 8.03 to 8.70 | 0.0 |
| 8.70 to 9.37 | 0.0 |
| 9.37 to 10.04 | 0.0 |
| 10.04 to 10.71 | 0.0 |
| 10.71 to 11.38 | 0.0 |
| 11.38 to 12.05 | 0.0 |
| 12.05 to 12.72 | 0.0 |
| 12.72 to 13.39 | 0.0 |

| Mean free path up to (nm) | Share of the particle conductivity |
| --- | --- |
| 0.24 | 0.7% |
| 0.48 | 1.8% |
| 0.96 | 4.1% |
| 1.9 | 7.5% |
| 3.9 | 15.2% |
| 7.7 | 28.2% |
| 15 | 44.2% |
| 31 | 60.5% |
| 62 | 86.9% |
| 124 | 96.6% |

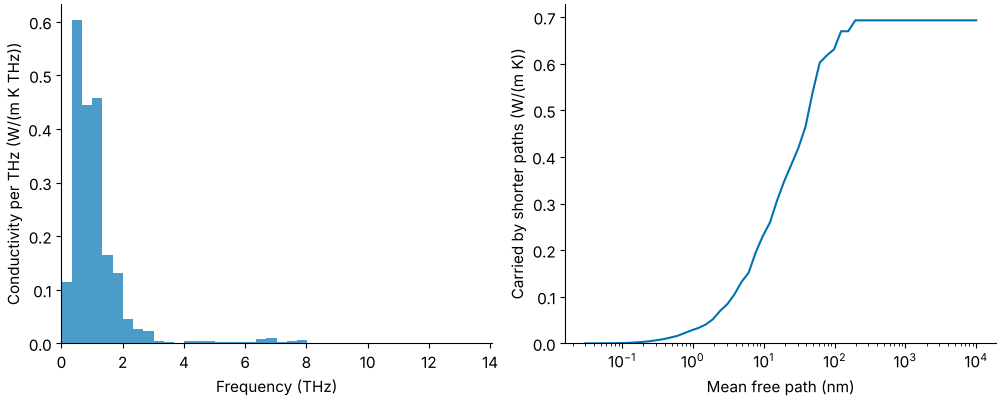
Which phonons of S3 carry the particle part of the conductivity at 300 K, by frequency (left) and accumulated over mean free path (right). Half of it comes from under 0.8 THz, and half from paths shorter than 19 nm.

Walls a distance L apart add a rate of about v/L to each mode. This is the mean conductivity with them, taking the terms between branches as unchanged, beside that of an isotopically pure crystal.

| T (K) | Large crystal | L = 10 nm | L = 30 nm | L = 100 nm | L = 1,000 nm | No isotopes |
| --- | --- | --- | --- | --- | --- | --- |
| 100 | 2.31 | 0.489 | 0.858 | 1.36 | 2.09 | 2.32 |
| 300 | 0.762 | 0.345 | 0.483 | 0.619 | 0.740 | 0.765 |
| 600 | 0.432 | 0.270 | 0.336 | 0.389 | 0.426 | 0.432 |

### Convergence

At 300 K, as means over directions in W/(m K):

| Run | Wave vectors | Range of the constants (Å) | As particles | Between branches | Total |
| --- | --- | --- | --- | --- | --- |
| Main | 540 | 6.39 | 0.693 | 0.069 | 0.762 |
| Coarser mesh | 220 | 6.39 | 0.624 | 0.071 | 0.694 |
| Coarser mesh and shorter range | 220 | 5.25 | 0.708 | 0.069 | 0.777 |

The bar below also uses the test against r²SCAN+rVV10 that was made for the thermal expansion, in which the potential's harmonic forces were 0.75 times DFT's, and its anharmonic ones 0.85 times.

The runs' differences give an error bar on the mean at 300 K. Where the finer mesh gives more, what a mesh misses is taken to go as its spacing. The particle part goes as the harmonic constants to the power 3.5, over the square of the cubic ones, and the coherence roughly as the root of the harmonic ones. Scaling each set to match DFT's forces gives the last two rows.

| Source | Arithmetic | Change (W/(m K)) |
| --- | --- | --- |
| Mesh, carried on to an endless one | (0.762 − 0.694)/(∛(540/220) − 1) | 0.195 |
| Range of the constants | 0.777 − 0.694 | 0.083 |
| The potential against DFT, in the particle part | 0.693 × (0.85²/0.75^3.5 − 1) | 0.677 |
| The potential against DFT, in the coherence | 0.069 × (1/√0.75 − 1) | 0.011 |

The root of the sum of their squares is 0.709 W/(m K).

A finite mesh misses the longest sound waves, and relaxation times treat collisions that keep the crystal momentum as if they resisted the flow. Both tend to make the value too low, and leaving out four-phonon scattering and defects makes it too high.

## The polymorph's values

At 300 K the mean is 0.8 ± 0.7 W/(m K). That bar is the mean's alone, and covers the mesh and the range of the third-order constants, and the potential's difference from DFT. It doesn't cover the harmonic supercell's size, four-phonon scattering, the shift of frequencies with temperature or defects, which may matter more.

At 300 K S3 conducts 0.397, 1.83 and 0.132 W/(m K) along its conventional axes a, b and c. Half of its particle part comes from mean free paths under 19 nm, and grains of 30 nm would bring the mean down to 0.483 W/(m K).

A screw axis or glide plane pairs bands on the zone's faces. Where the mesh has points there, their heat can be counted as coherence, so that share may be too high and the particle part too low. The total is hardly affected, but the figures for grains and free paths rest on the particle part. For these phonons DFT's structure of S3 was relaxed afresh in PET-OMat, which changed it by 10.1% in volume and up to 0.68 Å in an atom's place. The phonons are those of the result, which can differ from the search's structure too. As relaxed in the potential, S3 has only the symmetry P1 within the tolerance used, so tensors' entries that DFT's Pc forbids, and small differences between its equal sites, shouldn't be trusted. This potential isn't exactly invariant under rotation, so that need not be a real distortion. The potential has no spins, so magnetic order, its heat capacity and its coupling to the lattice are left out. In S3 40% of the rms force at 600 K isn't harmonic, so its values at that temperature and above are rough. No separate long-range electric term is added to the phonons, so the splitting of longitudinal from transverse optical modes is missing at Γ and rough near it. The values are for a perfect crystal, and assume that the phase survives at each temperature.


Relaxed in PET-OMat, S3 has the same structure as S5, with no atom over 0.02 Å from its counterpart. So these values are that one
  structure's, and can't tell those polymorphs apart.

